# Polymorphs under pressure: Na4Tl2Zn12Ag3Hg3Au36, polymorph F1

DFT here is VASP in r²SCAN+rVV10.

The nominal charges in Na4Tl2Zn12Ag3Hg3Au36 are Na +1, Tl +1, Zn +2, Ag +1, Hg +1 and Au -1.

## The polymorphs of Na4Tl2Zn12Ag3Hg3Au36 under pressure

Pressure favours the denser polymorph, since its free energy rises at a rate equal to its volume. All are counted from F1, which has the lowest free energy at 300 K among those calculated in DFT, though it need not have the lowest static energy. To first order, one that lies ΔF above it and differs in volume by ΔV overtakes it at P = −ΔF/ΔV, where one GPa times one Å³ is 6.2415 meV. The static energy ΔE gives a second estimate, without vibrations or the orderings' entropy.

No new runs are needed for this. A static energy is that of the polymorph's lowest state, as it was relaxed for the ranking in r²SCAN+rVV10, with no spin–orbit coupling, and a volume is the mean over its states by their shares at 300 K. The free energies are those of the polymorphs' ranking, which adds the learned potential's harmonic vibrations and the orderings' entropy to DFT's energies. A relaxation settles a volume only roughly, so a ΔV within a chosen 0.5%, here 0.086 Å³/atom, is taken to leave the crossing unresolved.

| polymorph | volume (Å³/atom) | ΔV (Å³/atom) | ΔF at 300 K (meV/atom) | static ΔE (meV/atom) | crossing at 300 K (GPa) | static crossing (GPa) |
| --- | --- | --- | --- | --- | --- | --- |
| F1 | 17.135 | 0.000 | 0.00 | 0.00 | — | — |
| F2 | 17.121 | -0.014 | +3.11 | +2.16 | unresolved | unresolved |
| F3 | 17.156 | +0.021 | +4.40 | +2.65 | unresolved | unresolved |
| S1779 | 17.029 | -0.106 | +9.78 | +6.91 | 14.78 | 10.44 |
| S1862 | 17.070 | -0.065 | +11.79 | +9.05 | unresolved | unresolved |
| S1866 | 17.068 | -0.067 | +12.47 | +9.73 | unresolved | unresolved |
| S1931 | 17.100 | -0.035 | +14.66 | +11.99 | unresolved | unresolved |
| S1889 | 17.083 | -0.052 | +18.40 | +15.84 | unresolved | unresolved |
| S1972 | 17.204 | +0.069 | +18.78 | +16.12 | unresolved | unresolved |

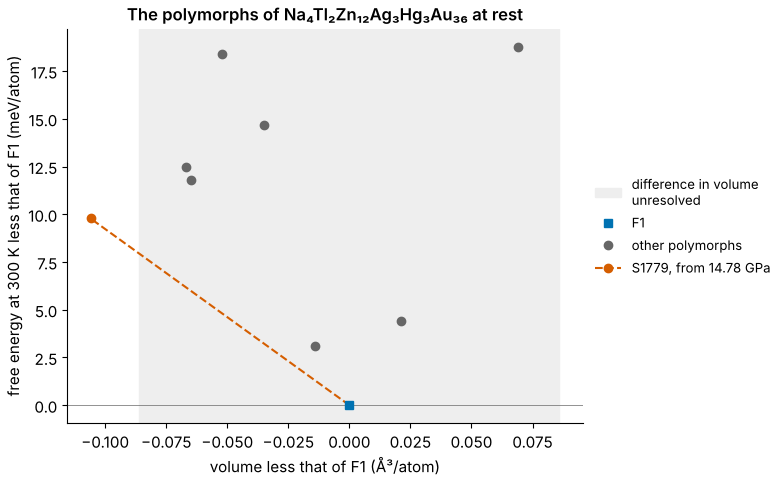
Each polymorph's free energy at 300 K against its static volume, both counted from those of F1. Pressure favours the points to the left. A dashed line leads to each polymorph that takes over, and its steepness is proportional to the pressure at which it does.

First order neglects that two polymorphs may compress differently, so it holds only at a pressure that is small beside the bulk modulus. At 300 K, S1779 takes over from F1 at 9.78/(0.106 × 6.2415) = 14.78 GPa. Moving their difference in volume by 0.086 either way makes that 8.16 to 78.35 GPa, and each meV per atom of error in their free energies moves it by 1.51 GPa. Allowing for a volume that is up to 0.086 Å³/atom smaller than calculated, F2, F3, S1862 and S1866 might overtake F1 below 14.78 GPa. Allowing for a volume that is up to 0.086 Å³/atom smaller than calculated, S1862, S1866, S1931 and S1889 might overtake S1779 too.

### How far to trust it

The thermal terms are the learned potential's and harmonic, which is poor for a polymorph with soft modes, and nothing here measures their error. The volumes are static ones at rest, so thermal expansion is left out. Only polymorphs that were calculated in DFT are compared, so a denser one that is high at rest would be missed, and so would decomposition into other compounds.

## Warnings and later runs

These are from the report's output for this calculation, and apply here too.

warning: There is no bulk modulus for F1, so how far first order holds is unknown.
